# The electronic structure of TbNd2Zr3, state by state (part 2 of 2)

TbNd2Zr3 is treated as an alloy, with no charges. A search with a learned interatomic potential found its low states, of which a few were chosen to stand for the rest. The states were relaxed in DFT (VASP 6.6.1, r²SCAN+rVV10, PAW, a cutoff of 600 eV, no spin-orbit coupling and no U), keeping their symmetry. They were picked by the potential's energies, as the lowest states of the close polymorphs and of some unlike ones, with samples of the orderings, so some low states are left out. The relaxations used a coarser k-mesh than the final energies and bands. The 4f electrons of Nd and Tb were held in the core. A structure is given by its space group, its conventional cell in Å and degrees, and one atom of each site, with its Wyckoff position and fractional coordinates. Wave vectors and meshes refer to the primitive cell that was calculated, which isn't always the one printed. An atom's neighbours are those within 1.2 times the distance of its nearest, with each distance scaled by the two atoms' covalent radii, and any within the sum of those radii.

F1-806, an ordering of polymorph F1, has 48 atoms in the cell that was calculated.
Its relaxation, from the learned potential's structure, with the volume in Å³/atom, the pressure in GPa, the largest force in eV/Å and the energy in meV/atom above the last step's:
27.092 +0.35 1.252 +132.93
27.637 -0.83 1.238 +131.75
27.586 -0.59 0.980 +93.74
27.572 -0.33 0.651 +65.73
27.598 -0.10 0.382 +46.85
27.722 +0.04 0.204 +36.25
27.819 +0.10 0.166 +31.41
27.904 +0.07 0.176 +28.36
27.975 +0.08 0.250 +25.39
28.039 +0.12 0.330 +22.73
28.103 +0.18 0.406 +20.61
28.174 +0.21 0.428 +18.74
28.242 +0.24 0.530 +16.94
28.319 +0.23 0.639 +15.21
28.392 +0.21 0.638 +13.50
28.463 +0.14 0.662 +11.46
28.534 +0.04 0.482 +8.92
28.534 +0.04 0.482 +8.94
28.994 -0.70 0.485 +9.80
28.558 +0.02 0.379 +5.80
28.583 0.00 0.241 +3.62
28.571 +0.02 0.130 +1.48
28.468 +0.01 0.088 +0.48
28.546 -0.04 0.180 +0.47
28.510 +0.01 0.074 +0.21
28.522 -0.02 0.070 +0.07
28.506 -0.01 0.030 0.00
Relaxed:
P1; a 7.593, b 7.665, c 23.553, α 90.0, β 90.0, γ 93.5
Tb 0.137 0.886 0.292
Tb 0.402 0.096 0.399
Tb 0.128 0.874 0.093
Tb 0.130 0.380 0.086
Tb 0.886 0.613 0.194
Tb 0.598 0.397 0.901
Tb 0.914 0.589 0.826
Tb 0.131 0.366 0.296
Nd 0.387 0.093 0.986
Nd 0.616 0.877 0.096
Nd 0.359 0.144 0.190
Nd 0.366 0.656 0.985
Nd 0.373 0.617 0.193
Nd 0.620 0.883 0.287
Nd 0.379 0.647 0.394
Nd 0.870 0.651 0.992
Nd 0.158 0.345 0.474
Nd 0.149 0.343 0.903
Nd 0.615 0.360 0.294
Nd 0.867 0.630 0.388
Nd 0.869 0.114 0.990
Nd 0.621 0.378 0.088
Nd 0.881 0.131 0.190
Nd 0.858 0.117 0.395
Zr 0.335 0.668 0.551
Zr 0.661 0.837 0.754
Zr 0.664 0.835 0.486
Zr 0.661 0.859 0.891
Zr 0.343 0.668 0.824
Zr 0.085 0.913 0.618
Zr 0.415 0.085 0.686
Zr 0.415 0.083 0.549
Zr 0.087 0.916 0.755
Zr 0.087 0.901 0.485
Zr 0.093 0.909 0.893
Zr 0.415 0.082 0.823
Zr 0.662 0.837 0.619
Zr 0.333 0.665 0.688
Zr 0.832 0.164 0.551
Zr 0.168 0.333 0.755
Zr 0.836 0.156 0.820
Zr 0.584 0.413 0.618
Zr 0.913 0.585 0.686
Zr 0.912 0.585 0.552
Zr 0.582 0.413 0.755
Zr 0.596 0.409 0.484
Zr 0.165 0.336 0.619
Zr 0.836 0.166 0.687
Tb has 11 to 13 neighbours at 3.16–4.19 Å (uncounted ones from 3.97); Nd has 11 to 13 neighbours at 3.23–4.12 Å (uncounted ones from 3.79); Zr has 11 or 12 neighbours at 3.06–3.88 Å.

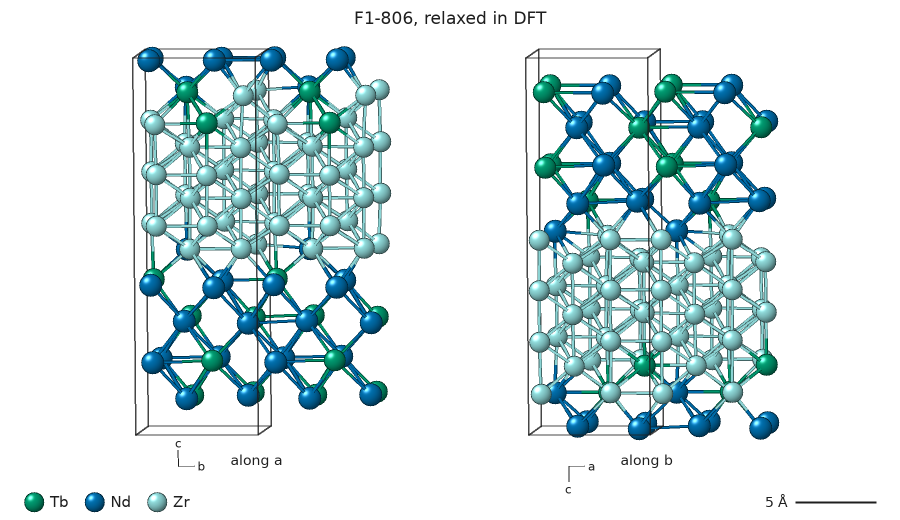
F1-806, relaxed in DFT, seen along a (left) and along b (right), with its conventional cell outlined.

Volume 28.51 Å³/atom. Energy +29.1 meV/atom above DFT's lowest, where the learned potential had +21.3 above its own lowest of these.
On the final k-mesh, 5×5×2, the largest force is 0.069 eV/Å.
It is a metal, with 1.039 states per eV and atom at the Fermi level, whose weight in the atoms' spheres is 32% Zr d, 32% Nd d, 20% Tb d, 7% Tb p and 4% Nd p.
The relaxation and the bands in r²SCAN+rVV10 took 12231 s on 16 CPU cores (AMD EPYC), not counting earlier runs of it.
The density of states per eV and atom, smeared by 0.1 eV, against the energy in eV from the Fermi level. An orbital's share counts only what lies in the atoms' spheres. Energies with no states are left out. Columns: total, Nd d, Zr s, Zr d, Tb p, Tb d.
-5.6: 0.01 0.00 0.00 0.00 0.00 0.00
-5.4: 0.04 0.00 0.02 0.00 0.00 0.00
-5.2: 0.03 0.00 0.01 0.00 0.00 0.00
-5.0: 0.04 0.00 0.02 0.00 0.00 0.00
-4.8: 0.07 0.00 0.03 0.00 0.00 0.00
-4.6: 0.05 0.00 0.02 0.00 0.00 0.00
-4.4: 0.07 0.00 0.03 0.00 0.00 0.00
-4.2: 0.14 0.00 0.05 0.00 0.00 0.00
-4.0: 0.12 0.00 0.03 0.00 0.00 0.00
-3.8: 0.12 0.00 0.03 0.00 0.00 0.00
-3.6: 0.20 0.00 0.05 0.01 0.00 0.00
-3.4: 0.24 0.00 0.06 0.01 0.00 0.00
-3.2: 0.24 0.00 0.05 0.01 0.00 0.00
-3.0: 0.42 0.01 0.08 0.05 0.01 0.00
-2.8: 0.63 0.01 0.10 0.10 0.01 0.01
-2.6: 0.67 0.02 0.10 0.10 0.01 0.01
-2.4: 0.72 0.03 0.08 0.12 0.01 0.02
-2.2: 1.02 0.05 0.08 0.18 0.01 0.03
-2.0: 1.06 0.07 0.06 0.19 0.02 0.04
-1.8: 1.10 0.10 0.04 0.19 0.02 0.05
-1.6: 1.15 0.13 0.03 0.18 0.02 0.06
-1.4: 1.27 0.14 0.02 0.21 0.03 0.07
-1.2: 1.26 0.14 0.02 0.23 0.02 0.08
-1.0: 1.24 0.15 0.01 0.24 0.03 0.08
-0.8: 1.24 0.15 0.01 0.25 0.03 0.09
-0.6: 1.35 0.19 0.01 0.25 0.03 0.11
-0.4: 1.32 0.20 0.01 0.23 0.04 0.11
-0.2: 1.15 0.18 0.01 0.19 0.04 0.11
0.0: 0.99 0.16 0.01 0.16 0.04 0.10
0.2: 1.12 0.18 0.01 0.19 0.04 0.11
0.4: 1.41 0.21 0.01 0.29 0.04 0.12
0.6: 1.60 0.24 0.01 0.34 0.05 0.14
0.8: 1.66 0.24 0.01 0.37 0.05 0.14
1.0: 1.65 0.24 0.01 0.38 0.05 0.15

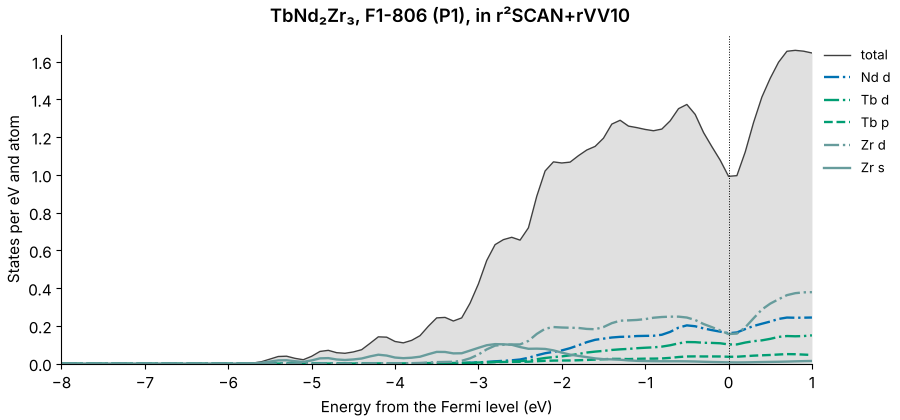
Density of states of F1-806, smeared by 0.1 eV. It is a metal. No bands along a path were calculated for this cell of 48 atoms.

F1-941, an ordering of polymorph F1, has 48 atoms in the cell that was calculated.
Its relaxation, from the learned potential's structure, with the volume in Å³/atom, the pressure in GPa, the largest force in eV/Å and the energy in meV/atom above the last step's:
27.092 +0.42 1.238 +127.90
27.637 -0.76 1.221 +126.66
27.584 -0.54 0.991 +89.14
27.577 -0.30 0.693 +59.39
27.603 -0.10 0.479 +41.27
27.707 +0.03 0.222 +30.91
27.812 +0.12 0.142 +26.10
27.920 +0.08 0.188 +23.41
28.007 +0.06 0.235 +21.01
28.081 +0.08 0.263 +18.83
28.153 +0.10 0.313 +16.93
28.229 +0.13 0.353 +15.16
28.308 +0.13 0.402 +13.36
28.386 +0.11 0.474 +11.50
28.458 +0.09 0.474 +9.51
28.528 +0.06 0.489 +7.57
28.590 -0.02 0.329 +5.54
28.634 -0.27 0.396 +5.44
28.634 -0.26 0.398 +5.44
28.087 +0.69 0.391 +6.15
28.541 -0.08 0.092 +0.77
28.495 +0.02 0.043 +0.11
28.505 0.00 0.026 0.00
Relaxed:
P1; a 7.672, b 7.681, c 23.260, α 89.8, β 89.9, γ 86.6
Tb 0.629 0.105 0.852
Tb 0.625 0.647 0.437
Tb 0.386 0.886 0.549
Tb 0.627 0.140 0.646
Tb 0.866 0.368 0.540
Tb 0.411 0.410 0.931
Tb 0.084 0.582 0.143
Tb 0.128 0.136 0.646
Nd 0.868 0.872 0.741
Nd 0.651 0.655 0.853
Nd 0.595 0.093 0.437
Nd 0.868 0.886 0.545
Nd 0.387 0.874 0.744
Nd 0.622 0.613 0.641
Nd 0.105 0.627 0.849
Nd 0.143 0.128 0.439
Nd 0.388 0.384 0.749
Nd 0.082 0.580 0.290
Nd 0.125 0.617 0.641
Nd 0.133 0.127 0.848
Nd 0.137 0.641 0.449
Nd 0.386 0.365 0.540
Nd 0.866 0.382 0.748
Nd 0.838 0.339 0.359
Zr 0.586 0.082 0.003
Zr 0.339 0.843 0.939
Zr 0.341 0.841 0.211
Zr 0.337 0.838 0.071
Zr 0.659 0.662 0.143
Zr 0.903 0.908 0.352
Zr 0.582 0.081 0.283
Zr 0.670 0.668 0.005
Zr 0.918 0.917 0.941
Zr 0.910 0.919 0.215
Zr 0.914 0.917 0.074
Zr 0.583 0.084 0.142
Zr 0.337 0.838 0.346
Zr 0.654 0.666 0.281
Zr 0.082 0.585 0.003
Zr 0.842 0.338 0.939
Zr 0.825 0.326 0.212
Zr 0.831 0.332 0.072
Zr 0.162 0.159 0.144
Zr 0.411 0.402 0.352
Zr 0.165 0.166 0.006
Zr 0.422 0.409 0.215
Zr 0.419 0.413 0.072
Zr 0.166 0.153 0.280
Tb has 11 or 12 neighbours at 3.22–4.05 Å; Nd has 11 to 13 neighbours at 3.15–4.05 Å; Zr has 11 or 12 neighbours at 3.08–3.72 Å.

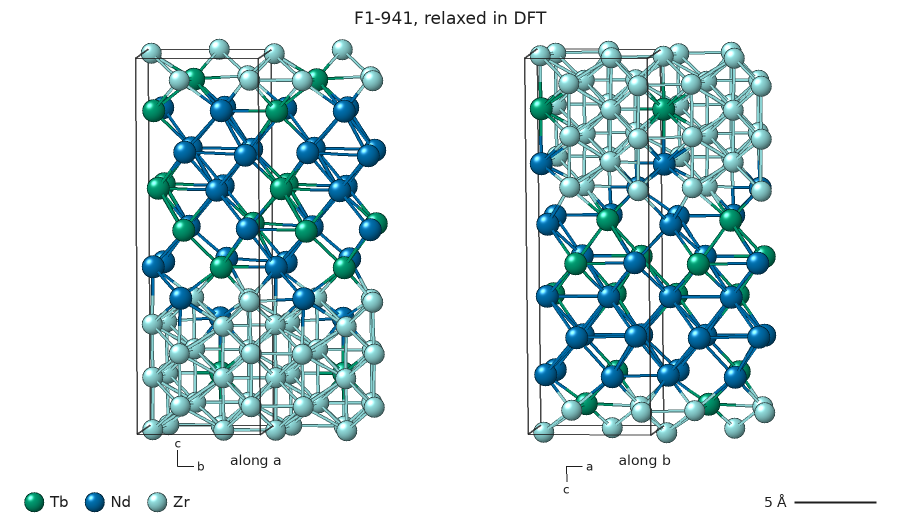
F1-941, relaxed in DFT, seen along a (left) and along b (right), with its conventional cell outlined.

Volume 28.51 Å³/atom. Energy +36.4 meV/atom above DFT's lowest, where the learned potential had +27.1 above its own lowest of these.
On the final k-mesh, 5×5×2, the largest force is 0.065 eV/Å.
It is a metal, with 1.062 states per eV and atom at the Fermi level, whose weight in the atoms' spheres is 34% Zr d, 32% Nd d, 18% Tb d, 7% Tb p and 4% Nd p.
The relaxation and the bands in r²SCAN+rVV10 took 23444 s on 16 CPU cores (AMD EPYC), not counting earlier runs of it.
The density of states per eV and atom, smeared by 0.1 eV, against the energy in eV from the Fermi level. An orbital's share counts only what lies in the atoms' spheres. Energies with no states are left out. Columns: total, Zr s, Zr d, Tb d, Nd d.
-5.6: 0.01 0.00 0.00 0.00 0.00
-5.4: 0.03 0.01 0.00 0.00 0.00
-5.2: 0.04 0.02 0.00 0.00 0.00
-5.0: 0.03 0.01 0.00 0.00 0.00
-4.8: 0.08 0.03 0.00 0.00 0.00
-4.6: 0.06 0.02 0.00 0.00 0.00
-4.4: 0.06 0.02 0.00 0.00 0.00
-4.2: 0.14 0.05 0.00 0.00 0.00
-4.0: 0.12 0.03 0.00 0.00 0.00
-3.8: 0.13 0.03 0.00 0.00 0.00
-3.6: 0.18 0.05 0.00 0.00 0.00
-3.4: 0.24 0.06 0.01 0.00 0.00
-3.2: 0.24 0.06 0.01 0.00 0.00
-3.0: 0.38 0.07 0.04 0.01 0.01
-2.8: 0.63 0.11 0.09 0.01 0.02
-2.6: 0.68 0.10 0.10 0.01 0.02
-2.4: 0.76 0.09 0.12 0.02 0.04
-2.2: 1.00 0.08 0.18 0.03 0.06
-2.0: 1.05 0.06 0.19 0.04 0.07
-1.8: 1.11 0.04 0.19 0.05 0.10
-1.6: 1.15 0.03 0.19 0.06 0.12
-1.4: 1.26 0.02 0.21 0.08 0.14
-1.2: 1.25 0.02 0.23 0.08 0.14
-1.0: 1.29 0.01 0.25 0.09 0.15
-0.8: 1.23 0.01 0.25 0.09 0.15
-0.6: 1.35 0.01 0.26 0.10 0.18
-0.4: 1.31 0.01 0.23 0.11 0.19
-0.2: 1.16 0.01 0.20 0.10 0.18
0.0: 1.03 0.01 0.17 0.10 0.17
0.2: 1.09 0.01 0.19 0.10 0.18
0.4: 1.37 0.01 0.27 0.12 0.21
0.6: 1.54 0.01 0.33 0.14 0.23
0.8: 1.61 0.01 0.36 0.15 0.23
1.0: 1.68 0.01 0.39 0.16 0.24

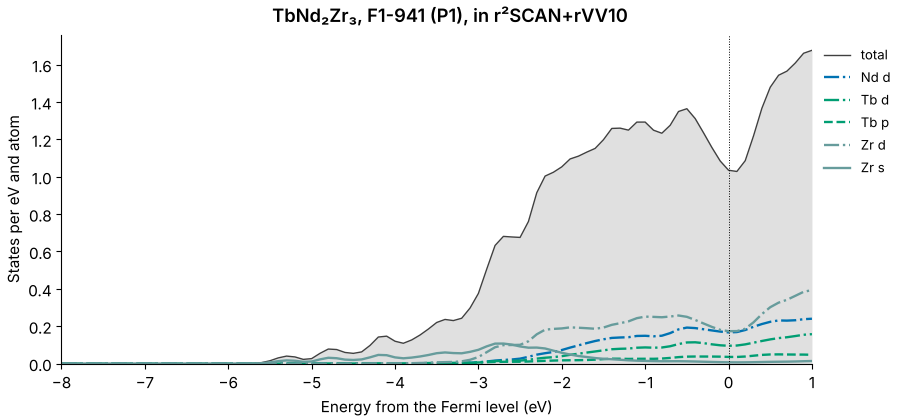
Density of states of F1-941, smeared by 0.1 eV. It is a metal. No bands along a path were calculated for this cell of 48 atoms.

F1-SQS, a special quasirandom structure of polymorph F1, has 48 atoms in the cell that was calculated.
Its relaxation, from the learned potential's structure, with the volume in Å³/atom, the pressure in GPa, the largest force in eV/Å and the energy in meV/atom above the last step's:
27.061 +1.49 0.255 +6.29
27.605 +0.31 0.236 +2.76
27.815 +0.03 0.064 +0.31
27.856 -0.06 0.035 0.00
Relaxed:
P1; a 8.012, b 8.071, c 20.747, α 90.0, β 90.0, γ 85.2
Tb 0.823 0.336 0.108
Tb 0.840 0.328 0.788
Tb 0.919 0.921 0.266
Tb 0.084 0.592 0.353
Tb 0.652 0.669 0.697
Tb 0.176 0.164 0.518
Tb 0.163 0.170 0.183
Tb 0.169 0.160 0.350
Nd 0.079 0.581 0.021
Nd 0.671 0.676 0.514
Nd 0.915 0.920 0.607
Nd 0.103 0.607 0.690
Nd 0.103 0.596 0.519
Nd 0.824 0.348 0.597
Nd 0.660 0.674 0.348
Nd 0.584 0.078 0.020
Nd 0.580 0.072 0.185
Nd 0.325 0.835 0.790
Nd 0.424 0.422 0.265
Nd 0.600 0.097 0.687
Nd 0.156 0.148 0.021
Nd 0.410 0.405 0.786
Nd 0.431 0.420 0.441
Nd 0.170 0.149 0.692
Zr 0.082 0.592 0.186
Zr 0.834 0.310 0.428
Zr 0.818 0.329 0.938
Zr 0.678 0.678 0.872
Zr 0.645 0.657 0.022
Zr 0.921 0.896 0.104
Zr 0.669 0.663 0.178
Zr 0.899 0.905 0.792
Zr 0.919 0.934 0.437
Zr 0.921 0.919 0.936
Zr 0.067 0.576 0.865
Zr 0.841 0.346 0.271
Zr 0.328 0.816 0.110
Zr 0.338 0.856 0.432
Zr 0.328 0.818 0.941
Zr 0.168 0.171 0.871
Zr 0.415 0.413 0.607
Zr 0.599 0.085 0.359
Zr 0.417 0.442 0.103
Zr 0.591 0.089 0.512
Zr 0.428 0.429 0.938
Zr 0.576 0.070 0.865
Zr 0.342 0.837 0.265
Zr 0.356 0.832 0.589
Tb has 12 neighbours at 3.13–3.95 Å; Nd has 11 or 12 neighbours at 3.13–3.95 Å (uncounted ones from 3.79); Zr has 11 or 12 neighbours at 2.98–3.79 Å (uncounted ones from 3.51).

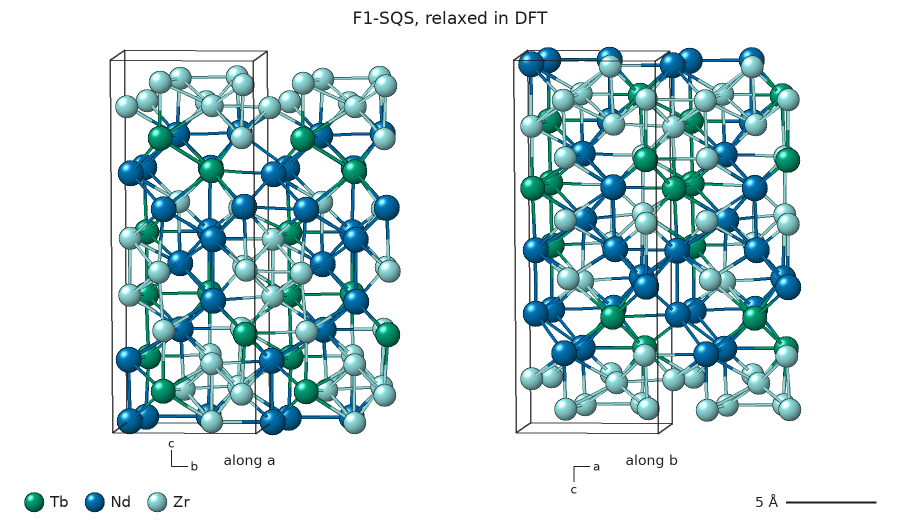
F1-SQS, relaxed in DFT, seen along a (left) and along b (right), with its conventional cell outlined.

Volume 27.86 Å³/atom. Energy +99.2 meV/atom above DFT's lowest, where the learned potential had +65.4 above its own lowest of these.
On the final k-mesh, 4×4×2, the largest force is 0.067 eV/Å.
It is a metal, with 1.183 states per eV and atom at the Fermi level, whose weight in the atoms' spheres is 40% Zr d, 26% Nd d, 16% Tb d, 6% Tb p and 4% Zr p.
The relaxation and the bands in r²SCAN+rVV10 took 21890 s on 16 CPU cores (Intel(R) Xeon(R) Processor).
The density of states per eV and atom, smeared by 0.1 eV, against the energy in eV from the Fermi level. An orbital's share counts only what lies in the atoms' spheres. Energies with no states are left out. Columns: total, Zr s, Zr d, Nd d, Tb d.
-5.0: 0.02 0.01 0.00 0.00 0.00
-4.8: 0.06 0.02 0.00 0.00 0.00
-4.6: 0.07 0.02 0.00 0.00 0.00
-4.4: 0.07 0.02 0.00 0.00 0.00
-4.2: 0.12 0.03 0.00 0.00 0.00
-4.0: 0.13 0.04 0.00 0.00 0.00
-3.8: 0.14 0.04 0.00 0.00 0.00
-3.6: 0.14 0.04 0.00 0.00 0.00
-3.4: 0.17 0.04 0.00 0.00 0.00
-3.2: 0.24 0.06 0.01 0.01 0.00
-3.0: 0.30 0.07 0.01 0.01 0.00
-2.8: 0.36 0.07 0.02 0.02 0.01
-2.6: 0.58 0.10 0.05 0.04 0.02
-2.4: 0.83 0.11 0.09 0.07 0.04
-2.2: 0.94 0.10 0.11 0.08 0.04
-2.0: 1.01 0.08 0.14 0.10 0.05
-1.8: 1.16 0.06 0.18 0.12 0.06
-1.6: 1.33 0.04 0.23 0.15 0.08
-1.4: 1.32 0.03 0.23 0.15 0.09
-1.2: 1.22 0.02 0.22 0.14 0.08
-1.0: 1.17 0.02 0.23 0.13 0.08
-0.8: 1.23 0.01 0.26 0.14 0.08
-0.6: 1.42 0.01 0.31 0.17 0.10
-0.4: 1.48 0.01 0.32 0.18 0.11
-0.2: 1.35 0.01 0.27 0.17 0.10
0.0: 1.18 0.01 0.23 0.16 0.10
0.2: 1.04 0.01 0.22 0.14 0.08
0.4: 1.04 0.01 0.24 0.14 0.08
0.6: 1.18 0.01 0.28 0.16 0.09
0.8: 1.38 0.01 0.34 0.19 0.11
1.0: 1.54 0.01 0.40 0.22 0.13
1.2: 1.56 0.01 0.41 0.22 0.14

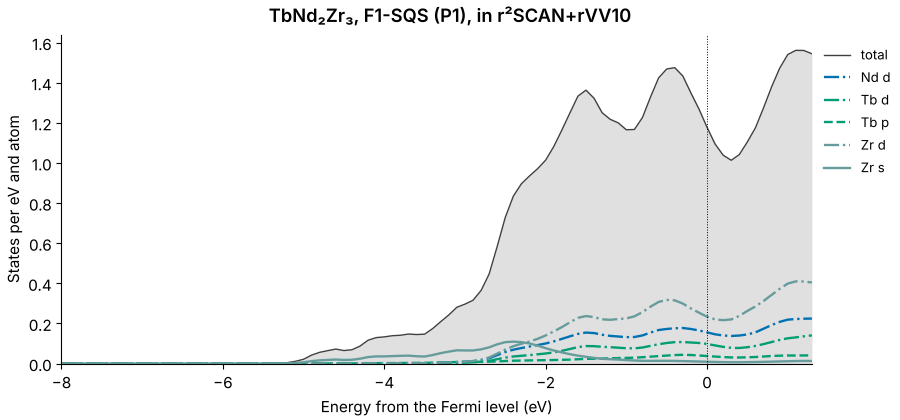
Density of states of F1-SQS, smeared by 0.1 eV. It is a metal. No bands along a path were calculated for this cell of 48 atoms.

S2033, an ordered state of polymorph F1, has 36 atoms in the cell that was calculated.
Its relaxation, from the learned potential's structure, with the volume in Å³/atom, the pressure in GPa, the largest force in eV/Å and the energy in meV/atom above the last step's:
27.659 +1.20 0.205 +5.03
28.072 +0.49 0.191 +2.10
28.411 -0.05 0.144 -0.42
28.465 +0.13 0.121 -1.04
28.548 -0.14 0.090 -1.09
28.447 -0.03 0.046 -1.65
28.446 +0.05 0.024 -1.69
28.465 -0.01 0.018 -1.72
28.465 +0.02 0.082 +0.36
29.038 -0.93 0.077 +1.99
28.480 +0.03 0.057 +0.07
28.487 -0.01 0.016 0.00
Relaxed:
Pm; a 11.458, b 5.303, c 16.876, α 90.0, β 90.0, γ 90.0
Tb 1a 0.701 0.000 0.922
Tb 1b 0.703 0.500 0.429
Tb 1a 0.514 0.000 0.407
Tb 1b 0.294 0.500 0.111
Tb 1a 0.476 0.000 0.076
Tb 1b 0.514 0.500 0.255
Nd 1a 0.294 0.000 0.886
Nd 1b 0.706 0.500 0.783
Nd 1b 0.302 0.500 0.743
Nd 1a 0.519 0.000 0.743
Nd 1b 0.476 0.500 0.927
Nd 1a 0.300 0.000 0.579
Nd 1b 0.297 0.500 0.432
Nd 1a 0.703 0.000 0.562
Nd 1b 0.518 0.500 0.590
Nd 1a 0.301 0.000 0.248
Nd 1b 0.695 0.500 0.077
Nd 1a 0.706 0.000 0.220
Zr 1a 0.117 0.000 0.719
Zr 1b 0.884 0.500 0.945
Zr 1b 0.144 0.500 0.946
Zr 1a 0.858 0.000 0.727
Zr 1b 0.002 0.500 0.779
Zr 1a 0.003 0.000 0.888
Zr 1a 0.122 0.000 0.394
Zr 1b 0.856 0.500 0.616
Zr 1b 0.116 0.500 0.605
Zr 1a 0.857 0.000 0.383
Zr 1b 0.984 0.500 0.444
Zr 1a 0.986 0.000 0.553
Zr 1a 0.150 0.000 0.055
Zr 1b 0.861 0.500 0.272
Zr 1b 0.126 0.500 0.282
Zr 1a 0.887 0.000 0.057
Zr 1b 0.010 0.500 0.114
Zr 1a 0.005 0.000 0.223
Tb has 11 to 13 neighbours at 3.12–4.06 Å (uncounted ones from 3.75); Nd has 10 to 13 neighbours at 3.11–4.12 Å (uncounted ones from 3.80); Zr has 11 or 12 neighbours at 2.98–3.81 Å (uncounted ones from 3.87).

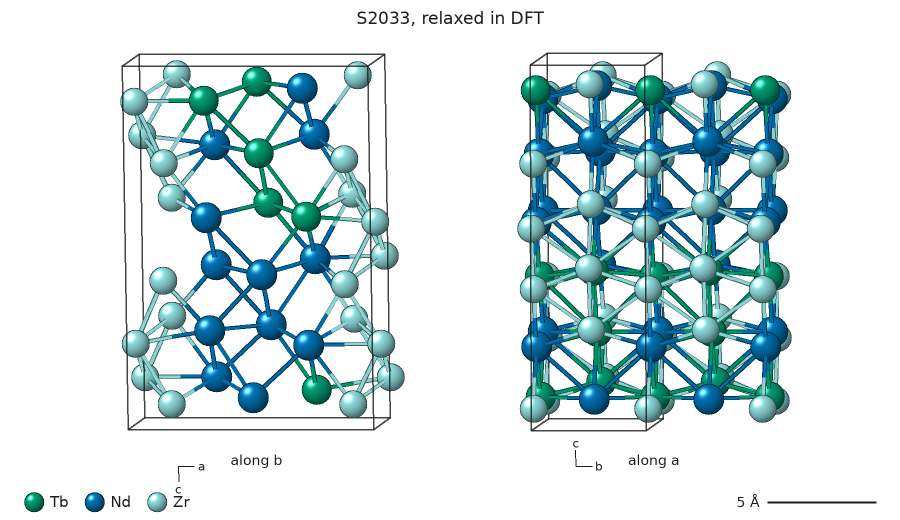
S2033, relaxed in DFT, seen along b (left) and along a (right), with its conventional cell outlined.

Volume 28.49 Å³/atom. Energy +36.9 meV/atom above DFT's lowest, where the learned potential had +30.7 above its own lowest of these.
On the final k-mesh, 6×3×2, the largest force is 0.015 eV/Å.
It is a metal, with 1.082 states per eV and atom at the Fermi level, whose weight in the atoms' spheres is 33% Zr d, 29% Nd d, 21% Tb d, 8% Tb p and 4% Nd p.
The relaxation and the bands in r²SCAN+rVV10 took 13621 s on 16 CPU cores (AMD EPYC).
The density of states per eV and atom, smeared by 0.1 eV, against the energy in eV from the Fermi level. An orbital's share counts only what lies in the atoms' spheres. Energies with no states are left out. Columns: total, Zr s, Zr d, Nd d, Tb d.
-5.2: 0.01 0.00 0.00 0.00 0.00
-5.0: 0.05 0.02 0.00 0.00 0.00
-4.8: 0.09 0.03 0.00 0.00 0.00
-4.6: 0.06 0.02 0.00 0.00 0.00
-4.4: 0.06 0.02 0.00 0.00 0.00
-4.2: 0.16 0.06 0.00 0.00 0.00
-4.0: 0.11 0.03 0.00 0.00 0.00
-3.8: 0.09 0.02 0.00 0.00 0.00
-3.6: 0.16 0.05 0.00 0.00 0.00
-3.4: 0.26 0.06 0.01 0.00 0.00
-3.2: 0.25 0.05 0.01 0.00 0.00
-3.0: 0.26 0.05 0.01 0.01 0.00
-2.8: 0.43 0.08 0.04 0.01 0.01
-2.6: 0.76 0.12 0.10 0.04 0.02
-2.4: 0.97 0.12 0.15 0.05 0.02
-2.2: 0.94 0.08 0.16 0.05 0.03
-2.0: 1.01 0.06 0.18 0.08 0.04
-1.8: 1.12 0.04 0.19 0.10 0.05
-1.6: 1.29 0.04 0.22 0.13 0.07
-1.4: 1.23 0.02 0.22 0.13 0.07
-1.2: 1.31 0.02 0.25 0.14 0.08
-1.0: 1.28 0.02 0.26 0.14 0.08
-0.8: 1.32 0.02 0.26 0.16 0.09
-0.6: 1.33 0.01 0.26 0.18 0.10
-0.4: 1.23 0.01 0.23 0.17 0.10
-0.2: 1.15 0.01 0.19 0.17 0.11
0.0: 1.09 0.01 0.17 0.16 0.11
0.2: 1.01 0.01 0.17 0.15 0.11
0.4: 1.27 0.01 0.25 0.19 0.12
0.6: 1.35 0.01 0.28 0.21 0.13
0.8: 1.40 0.01 0.30 0.21 0.14
1.0: 1.51 0.01 0.37 0.21 0.14
1.2: 1.68 0.01 0.43 0.24 0.15

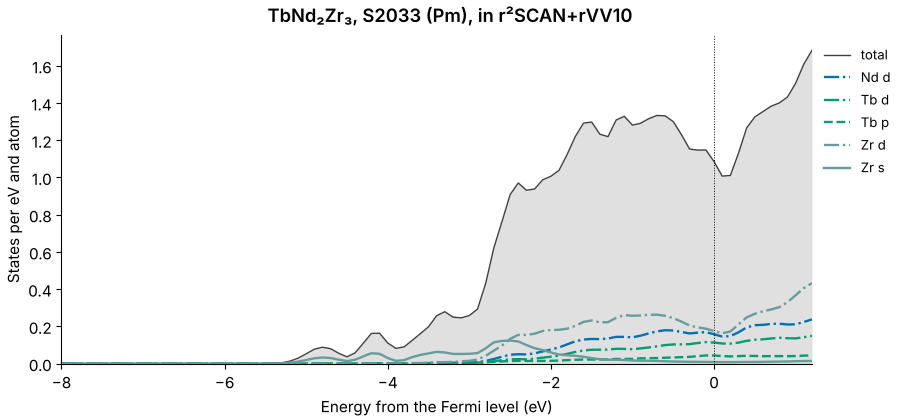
Density of states of S2033, smeared by 0.1 eV. It is a metal. No bands along a path were calculated for this cell of 36 atoms.

S2427, an ordered state, has 12 atoms in the cell that was calculated.
Its relaxation, from the learned potential's structure, with the volume in Å³/atom, the pressure in GPa, the largest force in eV/Å and the energy in meV/atom above the last step's:
26.912 +1.39 0.167 +4.00
27.454 +0.22 0.179 +1.05
27.641 +0.06 0.087 +0.11
27.670 -0.04 0.020 +0.02
27.660 -0.01 0.027 +0.02
27.654 0.00 0.007 0.00
Relaxed:
P4mm; a 3.343, b 3.343, c 29.686, α 90.0, β 90.0, γ 90.0
Tb 1a 0.000 0.000 0.756
Tb 1b 0.500 0.500 0.325
Nd 1b 0.500 0.500 0.660
Nd 1a 0.000 0.000 0.234
Nd 1b 0.500 0.500 0.135
Nd 1a 0.000 0.000 0.419
Zr 1a 0.000 0.000 0.575
Zr 1b 0.500 0.500 0.979
Zr 1a 0.000 0.000 0.907
Zr 1b 0.500 0.500 0.505
Zr 1b 0.500 0.500 0.836
Zr 1a 0.000 0.000 0.050
Tb has 12 neighbours at 3.34–3.71 Å; Nd has 12 neighbours at 3.34–3.76 Å; Zr has 12 neighbours at 3.15–3.47 Å.

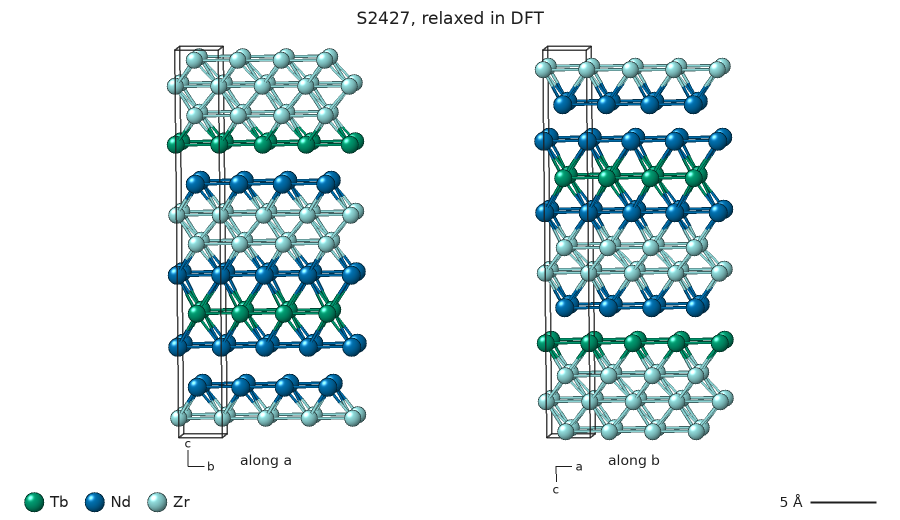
S2427, relaxed in DFT, seen along a (left) and along b (right), with its conventional cell outlined.

Volume 27.65 Å³/atom. Energy +77.6 meV/atom above DFT's lowest, where the learned potential had +36.2 above its own lowest of these.
On the final k-mesh, 10×10×1, the largest force is 0.060 eV/Å.
It is a metal, with 1.443 states per eV and atom at the Fermi level, whose weight in the atoms' spheres is 37% Zr d, 30% Nd d, 17% Tb d, 7% Tb p and 4% Zr p.
The relaxation and the bands in r²SCAN+rVV10 took 1876 s on 16 CPU cores (AMD EPYC).
The bands nearest the Fermi level, in eV from it:
Γ: -2.20 -2.18 -1.95 -1.59 -1.00 -0.91 -0.51 -0.41 0.12 0.43 0.84 1.02 1.05 1.06 1.06 1.11
X: -1.22 -0.36 -0.33 -0.07 -0.07 0.08 0.14 0.23 0.27 0.47 0.49 0.67 0.67 0.71 0.72 0.81
M: -1.78 -1.70 -1.70 -1.52 -1.49 -1.48 -1.48 -0.99 -0.99 -0.95 -0.95 -0.07 -0.07 -0.05 -0.05 0.94
Z: -2.20 -2.18 -1.95 -1.59 -1.05 -0.78 -0.71 -0.19 -0.05 0.61 0.69 0.99 1.06 1.06 1.09 1.10
R: -1.24 -0.34 -0.31 -0.13 0.02 0.06 0.07 0.26 0.29 0.45 0.48 0.67 0.67 0.71 0.71 0.78
A: -1.73 -1.73 -1.67 -1.57 -1.52 -1.39 -1.39 -1.22 -1.22 -0.62 -0.62 -0.48 -0.48 0.43 0.43 0.56
0.25 of the way from Γ to X: -1.94 -1.85 -1.74 -1.41 -0.71 -0.67 -0.34 -0.19 0.24 0.41 0.68 0.71 0.82 0.98 1.09 1.10
0.5 of the way from Γ to X: -1.44 -1.27 -1.17 -0.87 -0.21 -0.06 0.10 0.18 0.25 0.28 0.46 0.51 0.59 0.68 0.76 0.89
0.75 of the way from Γ to X: -0.97 -0.80 -0.63 -0.27 -0.16 -0.07 0.01 0.13 0.21 0.36 0.48 0.52 0.57 0.80 0.81 0.83
0.25 of the way from X to M: -1.17 -0.58 -0.54 -0.38 -0.36 -0.23 -0.23 -0.02 0.04 0.24 0.30 0.39 0.41 0.43 0.45 0.55
0.5 of the way from X to M: -1.28 -1.13 -1.07 -0.98 -0.96 -0.86 -0.83 -0.67 -0.66 -0.55 -0.51 -0.49 -0.45 0.18 0.20 0.59
0.75 of the way from X to M: -1.61 -1.50 -1.50 -1.33 -1.33 -1.25 -1.25 -0.97 -0.96 -0.91 -0.84 -0.54 -0.46 0.10 0.12 0.65
0.25 of the way from M to Γ: -1.40 -1.35 -1.25 -1.18 -1.15 -1.04 -1.04 -0.92 -0.89 -0.76 -0.72 -0.60 -0.54 -0.05 -0.01 0.20
0.5 of the way from M to Γ: -0.83 -0.80 -0.76 -0.71 -0.70 -0.46 -0.40 -0.35 -0.28 -0.27 -0.20 -0.14 -0.10 -0.05 0.11 0.17
0.75 of the way from M to Γ: -1.58 -1.56 -1.48 -1.26 -0.53 -0.46 -0.22 -0.06 0.24 0.26 0.36 0.60 0.62 0.76 0.81 0.85
0.25 of the way from Γ to Z: -2.20 -2.18 -1.95 -1.59 -1.01 -0.90 -0.55 -0.36 0.10 0.45 0.82 1.02 1.05 1.06 1.06 1.11
0.5 of the way from Γ to Z: -2.20 -2.18 -1.95 -1.59 -1.03 -0.86 -0.61 -0.29 0.04 0.51 0.78 1.00 1.06 1.06 1.07 1.10
0.75 of the way from Γ to Z: -2.20 -2.18 -1.95 -1.59 -1.04 -0.81 -0.67 -0.23 -0.02 0.57 0.72 0.99 1.06 1.06 1.09 1.10
0.25 of the way from Z to R: -1.96 -1.85 -1.74 -1.41 -0.76 -0.54 -0.50 -0.01 0.05 0.53 0.63 0.72 0.76 0.97 1.09 1.13
0.5 of the way from Z to R: -1.47 -1.27 -1.16 -0.88 -0.21 -0.04 0.08 0.18 0.25 0.28 0.46 0.52 0.58 0.68 0.76 0.89
0.75 of the way from Z to R: -0.97 -0.83 -0.63 -0.27 -0.14 -0.09 0.02 0.14 0.22 0.32 0.46 0.54 0.63 0.73 0.81 0.83
0.25 of the way from R to A: -1.17 -0.59 -0.57 -0.41 -0.33 -0.20 -0.17 -0.03 0.01 0.20 0.29 0.40 0.40 0.41 0.45 0.55
0.5 of the way from R to A: -1.28 -1.13 -1.06 -1.00 -0.99 -0.80 -0.79 -0.71 -0.70 -0.55 -0.50 -0.49 -0.45 0.18 0.20 0.59
0.75 of the way from R to A: -1.55 -1.48 -1.44 -1.35 -1.34 -1.24 -1.23 -1.10 -1.09 -0.79 -0.66 -0.66 -0.50 0.21 0.26 0.44
0.25 of the way from A to Z: -1.32 -1.29 -1.21 -1.19 -1.15 -1.13 -1.06 -1.00 -0.92 -0.82 -0.71 -0.47 -0.35 -0.24 -0.11 0.29
0.5 of the way from A to Z: -0.83 -0.80 -0.71 -0.70 -0.64 -0.56 -0.51 -0.28 -0.20 -0.19 -0.15 -0.14 -0.14 -0.11 -0.05 0.35
0.75 of the way from A to Z: -1.60 -1.56 -1.48 -1.26 -0.55 -0.40 -0.30 0.08 0.09 0.32 0.44 0.47 0.60 0.80 0.82 0.93
0.25 of the way from X to R: -1.22 -0.35 -0.33 -0.08 -0.06 0.08 0.13 0.24 0.27 0.47 0.48 0.67 0.67 0.71 0.72 0.80
0.5 of the way from X to R: -1.23 -0.34 -0.34 -0.10 -0.04 0.07 0.11 0.25 0.28 0.47 0.47 0.67 0.67 0.71 0.72 0.79
0.75 of the way from X to R: -1.24 -0.34 -0.32 -0.12 -0.01 0.07 0.08 0.26 0.29 0.46 0.48 0.67 0.67 0.71 0.71 0.79
0.25 of the way from M to A: -1.76 -1.70 -1.70 -1.52 -1.49 -1.47 -1.47 -1.06 -1.06 -0.87 -0.87 -0.18 -0.18 0.08 0.08 0.88
0.5 of the way from M to A: -1.72 -1.72 -1.72 -1.54 -1.50 -1.44 -1.44 -1.13 -1.13 -0.78 -0.78 -0.30 -0.30 0.21 0.21 0.77
0.75 of the way from M to A: -1.73 -1.73 -1.69 -1.56 -1.51 -1.41 -1.41 -1.19 -1.19 -0.68 -0.68 -0.42 -0.42 0.34 0.34 0.65
The density of states per eV and atom, smeared by 0.1 eV, against the energy in eV from the Fermi level. An orbital's share counts only what lies in the atoms' spheres. Energies with no states are left out. Columns: total, Zr s, Zr d, Nd d, Tb p, Tb d.
-5.4: 0.02 0.01 0.00 0.00 0.00 0.00
-5.2: 0.03 0.01 0.00 0.00 0.00 0.00
-5.0: 0.03 0.01 0.00 0.00 0.00 0.00
-4.8: 0.06 0.02 0.00 0.00 0.00 0.00
-4.6: 0.11 0.04 0.00 0.00 0.00 0.00
-4.4: 0.06 0.02 0.00 0.00 0.00 0.00
-4.2: 0.09 0.03 0.00 0.00 0.00 0.00
-4.0: 0.15 0.04 0.00 0.00 0.00 0.00
-3.8: 0.17 0.05 0.00 0.00 0.00 0.00
-3.6: 0.13 0.03 0.00 0.00 0.00 0.00
-3.4: 0.24 0.06 0.01 0.00 0.00 0.00
-3.2: 0.22 0.05 0.01 0.00 0.01 0.00
-3.0: 0.31 0.07 0.02 0.01 0.00 0.00
-2.8: 0.54 0.10 0.06 0.02 0.01 0.01
-2.6: 0.75 0.10 0.10 0.03 0.01 0.02
-2.4: 0.77 0.09 0.11 0.05 0.01 0.02
-2.2: 0.96 0.09 0.13 0.07 0.02 0.04
-2.0: 0.93 0.06 0.14 0.08 0.02 0.04
-1.8: 1.17 0.04 0.20 0.11 0.02 0.06
-1.6: 1.33 0.03 0.24 0.14 0.02 0.08
-1.4: 1.29 0.02 0.26 0.13 0.02 0.08
-1.2: 1.36 0.02 0.26 0.15 0.02 0.08
-1.0: 1.19 0.01 0.23 0.16 0.02 0.08
-0.8: 1.25 0.01 0.23 0.18 0.03 0.11
-0.6: 1.12 0.00 0.21 0.15 0.03 0.11
-0.4: 1.11 0.01 0.20 0.16 0.03 0.11
-0.2: 1.33 0.01 0.23 0.22 0.04 0.11
0.0: 1.52 0.01 0.28 0.22 0.05 0.13
0.2: 1.32 0.01 0.27 0.19 0.04 0.11
0.4: 1.33 0.01 0.26 0.19 0.05 0.13
0.6: 1.54 0.01 0.30 0.24 0.05 0.14
0.8: 1.45 0.01 0.29 0.23 0.05 0.15
1.0: 1.55 0.01 0.39 0.21 0.05 0.14
1.2: 1.51 0.01 0.42 0.20 0.05 0.11

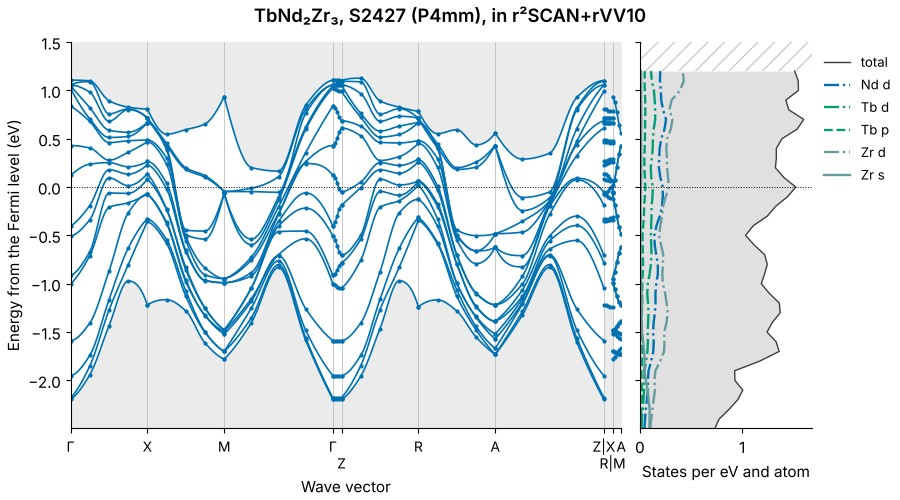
Bands and density of states of S2427, in its cell of 12 atoms. It is a metal. Dots are calculated levels and lines join them in order of energy; only 16 bands round the Fermi level were kept, and any others lie in the grey areas. The density of states is known only up to 1.2 eV, and is hatched above.
